# The search for the structures of LuTiFeIrPt (part 1 of 2)

LuTiFeIrPt is treated as an alloy, with no charges. A search relaxed 30874 starts, in cells of up to 60 atoms, and found 3362 distinct states, numbered from the lowest. These energies come from a learned interatomic potential, not from DFT, and are for static structures at zero pressure. They are in meV per atom above the lowest state. A structure is given by its space group, its conventional cell in Å and degrees, and one atom of each site, with its Wyckoff position and fractional coordinates. Wave vectors and meshes refer to the primitive cell that was calculated, which isn't always the one printed. An atom's neighbours are those within 1.2 times the distance of its nearest, with each distance scaled by the two atoms' covalent radii, and any within the sum of those radii.

## The course of the search

Of the states, 7 lie within 5 meV/atom of the lowest, 52 within 10, 284 within 25, 778 within 50 and 1679 within 100. After the first search, 3 more lineages each began from starts of their own, and then all were merged. Before the merger the first search ended at 0.0 meV/atom, and the others at +47.4, 0.0 and +9.9. No start reached the lowest state directly: it came from changing or reordering another. Within 50 meV/atom of it, starts reached 770 states, 585 of them only once and 29 twice. By the Chao1 estimate about 5694 more in that range were missed.

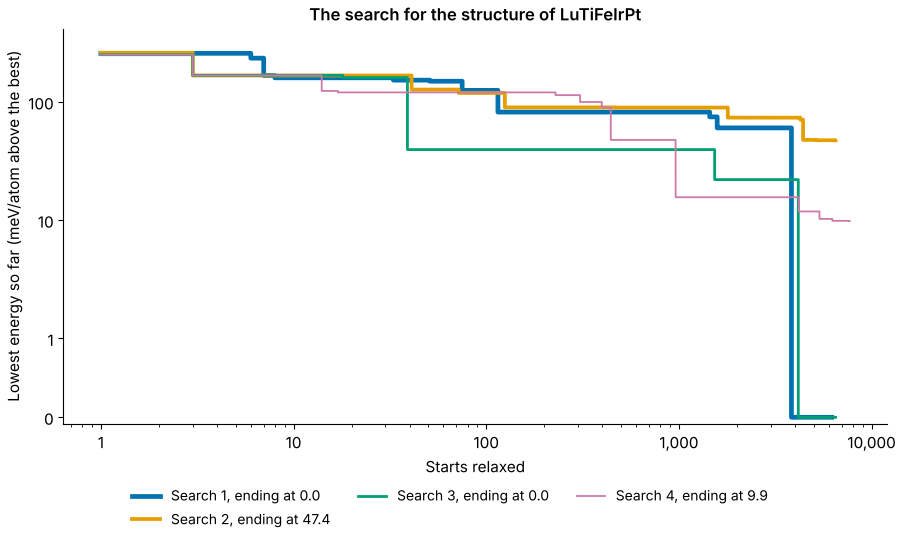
The lowest energy against the number of starts in 4 independent searches, which ended at 0.0, 47.4, 0.0 and 9.9 meV/atom above the lowest state. They were then merged, and 3,960 more starts, not shown, found nothing lower. The energy axis is linear up to 1 meV/atom and logarithmic above.

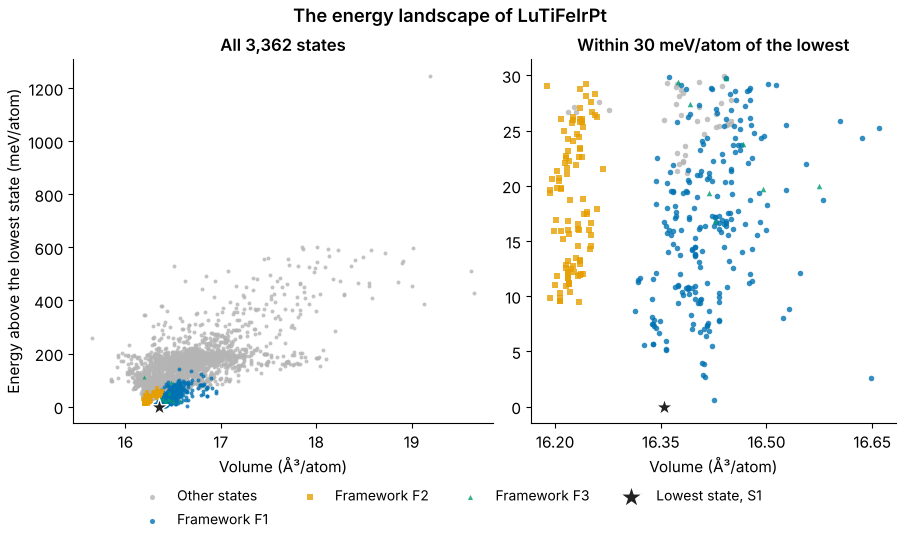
The energy and volume of the 3,362 states that the search relaxed fully, of which 371 lie within 30 meV/atom of the lowest. The lowest, S1, has space group Immm and 16.36 Å³/atom. Only the lower starts were followed to the end, so high states are under-counted. A framework's colour marks any state that loosely matches its geometry, in a cell of any size.

## The low-lying structures

S1, with 10 atoms in the cell that was calculated:
Immm; a 3.255, b 4.285, c 23.450, α 90.0, β 90.0, γ 90.0
Lu 4i 0.500 0.500 0.799
Ti 4j 0.500 0.000 0.916
Fe 2c 0.500 0.500 0.000
Fe 2a 0.000 0.000 0.000
Ir 4j 0.000 0.500 0.915
Pt 4i 0.500 0.500 0.673
Lu has 15 neighbours at 2.77–3.55 Å; Ti has 14 neighbours at 2.56–3.47 Å; Fe has 8 or 12 neighbours at 2.56–2.91 Å (uncounted ones from 2.93); Ir has 12 neighbours at 2.57–3.16 Å (uncounted ones from 3.25, among them Ir); Pt has 7 neighbours at 2.63–2.97 Å (uncounted ones from 2.97, among them Ir).
Volume 16.36 Å³/atom. Energy 0.0 meV/atom.

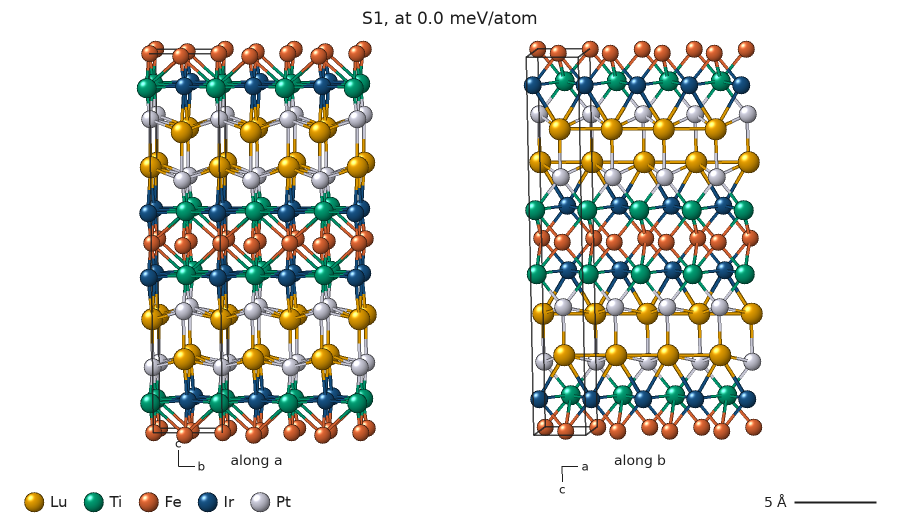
S1, at 0.0 meV/atom, seen along a (left) and along b (right), with its conventional cell outlined.

S2, with 40 atoms in the cell that was calculated:
P1; a 6.505, b 9.226, c 11.997, α 96.7, β 97.8, γ 110.6
Lu 0.474 0.651 0.597
Lu 0.778 0.856 0.401
Lu 0.223 0.149 0.597
Lu 0.522 0.347 0.399
Lu 0.975 0.650 0.599
Lu 0.277 0.856 0.401
Lu 0.723 0.149 0.597
Lu 0.024 0.348 0.400
Ti 0.683 0.951 0.829
Ti 0.574 0.552 0.175
Ti 0.441 0.461 0.827
Ti 0.374 0.246 0.005
Ti 0.182 0.951 0.829
Ti 0.064 0.552 0.175
Ti 0.933 0.461 0.827
Ti 0.874 0.246 0.005
Fe 0.443 0.803 0.168
Fe 0.629 0.755 0.005
Fe 0.997 0.993 0.004
Fe 0.311 0.037 0.168
Fe 0.753 0.506 0.001
Fe 0.128 0.755 0.005
Fe 0.497 0.994 0.005
Fe 0.809 0.037 0.167
Ir 0.810 0.706 0.829
Ir 0.561 0.207 0.830
Ir 0.190 0.294 0.176
Ir 0.311 0.707 0.831
Ir 0.940 0.795 0.174
Ir 0.059 0.204 0.829
Ir 0.692 0.297 0.175
Ir 0.251 0.502 0.002
Pt 0.381 0.591 0.346
Pt 0.870 0.914 0.653
Pt 0.128 0.087 0.341
Pt 0.618 0.412 0.651
Pt 0.883 0.589 0.352
Pt 0.370 0.914 0.654
Pt 0.628 0.086 0.339
Pt 0.120 0.413 0.654
Lu has 14 or 15 neighbours at 2.76–3.60 Å (uncounted ones from 3.42); Ti has 14 neighbours at 2.57–3.50 Å; Fe has 9 to 12 neighbours at 2.50–3.50 Å (uncounted ones from 2.94); Ir has 8 or 9 neighbours at 2.56–3.18 Å (uncounted ones from 2.87, among them Pt); Pt has 7 neighbours at 2.58–3.01 Å (uncounted ones from 2.87, among them Ir).
Volume 16.43 Å³/atom. Energy +0.6 meV/atom.

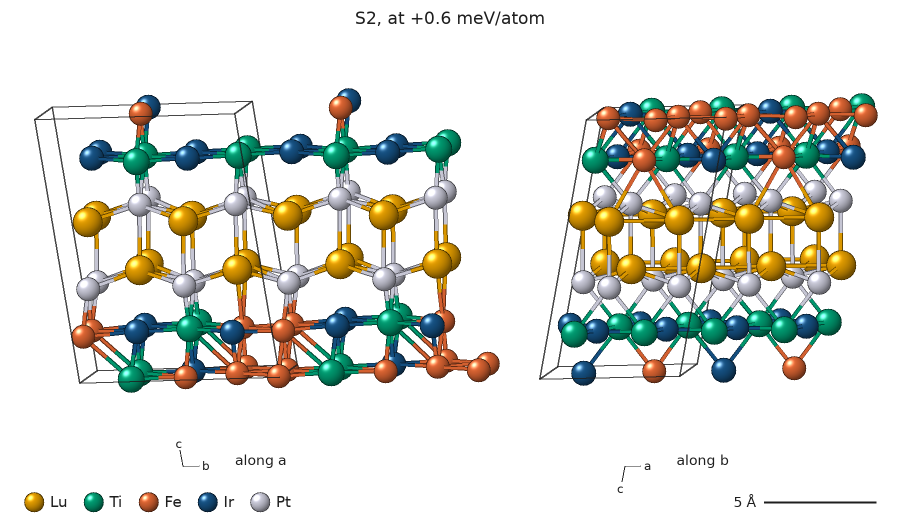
S2, at +0.6 meV/atom, seen along a (left) and along b (right), with its conventional cell outlined.

S3, with 40 atoms in the cell that was calculated:
Cm; a 24.928, b 4.265, c 13.779, α 90.0, β 114.6, γ 90.0
Lu 2a 0.814 0.500 0.400
Lu 2a 0.908 0.000 0.597
Lu 2a 0.791 0.500 0.632
Lu 2a 0.887 0.000 0.826
Lu 2a 0.788 0.500 0.880
Lu 2a 0.896 0.000 0.085
Lu 2a 0.806 0.500 0.145
Lu 2a 0.914 0.000 0.350
Ti 2a 0.698 0.000 0.304
Ti 2a 0.524 0.000 0.704
Ti 2a 0.678 0.000 0.528
Ti 2a 0.508 0.000 0.924
Ti 2a 0.505 0.000 0.156
Ti 2a 0.601 0.500 0.223
Ti 2a 0.692 0.000 0.065
Ti 2a 0.529 0.000 0.423
Fe 2a 0.536 0.500 0.573
Fe 2a 0.604 0.500 0.767
Fe 2a 0.670 0.500 0.676
Fe 2a 0.603 0.500 0.993
Fe 2a 0.685 0.500 0.942
Fe 2a 0.675 0.000 0.822
Fe 2a 0.604 0.500 0.478
Fe 2a 0.601 0.000 0.892
Ir 2a 0.689 0.500 0.412
Ir 2a 0.601 0.000 0.111
Ir 2a 0.513 0.500 0.813
Ir 2a 0.602 0.000 0.334
Ir 2a 0.509 0.500 0.041
Ir 2a 0.605 0.000 0.623
Ir 2a 0.693 0.500 0.182
Ir 2a 0.516 0.500 0.284
Pt 2a 0.949 0.500 0.503
Pt 2a 0.779 0.000 0.494
Pt 2a 0.922 0.500 0.735
Pt 2a 0.748 0.000 0.729
Pt 2a 0.916 0.500 0.969
Pt 2a 0.770 0.000 0.994
Pt 2a 0.931 0.500 0.237
Pt 2a 0.786 0.000 0.254
Lu has 13 to 15 neighbours at 2.78–3.80 Å (uncounted ones from 3.31); Ti has 10 to 14 neighbours at 2.50–3.49 Å (uncounted ones from 3.01); Fe has 6 to 13 neighbours at 2.40–3.37 Å (uncounted ones from 2.76); Ir has 6 to 10 neighbours at 2.55–3.25 Å (uncounted ones from 2.89, among them Pt); Pt has 7 or 9 neighbours at 2.53–3.13 Å (uncounted ones from 2.88, among them Ir).
Volume 16.65 Å³/atom. Energy +2.6 meV/atom.

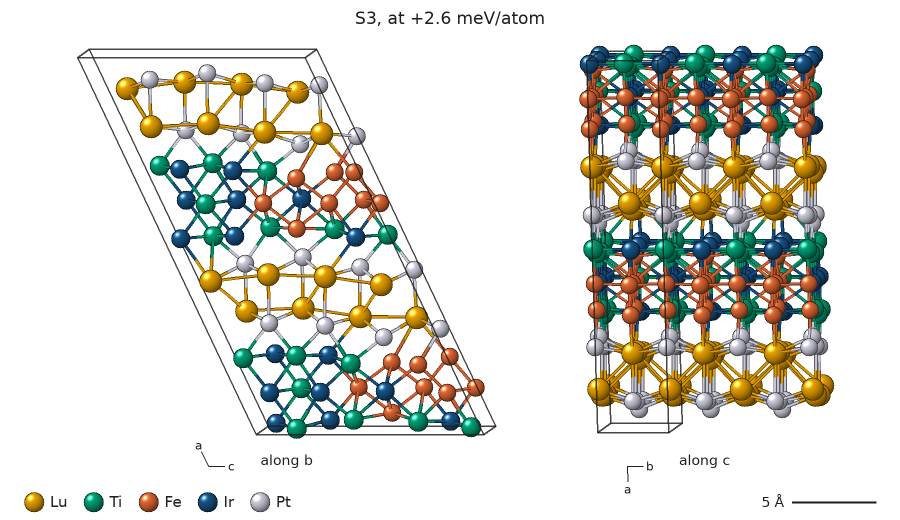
S3, at +2.6 meV/atom, seen along b (left) and along c (right), with its conventional cell outlined.

S4, with 40 atoms in the cell that was calculated:
Cm; a 25.420, b 4.311, c 12.980, α 90.0, β 112.6, γ 90.0
Lu 2a 0.803 0.500 0.391
Lu 2a 0.901 0.000 0.590
Lu 2a 0.801 0.500 0.640
Lu 2a 0.898 0.000 0.836
Lu 2a 0.800 0.500 0.890
Lu 2a 0.899 0.000 0.089
Lu 2a 0.802 0.500 0.139
Lu 2a 0.902 0.000 0.341
Ti 2a 0.691 0.000 0.303
Ti 2a 0.517 0.000 0.678
Ti 2a 0.686 0.000 0.555
Ti 2a 0.516 0.000 0.925
Ti 2a 0.511 0.000 0.170
Ti 2a 0.601 0.500 0.236
Ti 2a 0.685 0.000 0.050
Ti 2a 0.517 0.000 0.430
Fe 2a 0.603 0.500 0.742
Fe 2a 0.601 0.000 0.113
Fe 2a 0.684 0.500 0.688
Fe 2a 0.601 0.500 0.990
Fe 2a 0.683 0.000 0.803
Fe 2a 0.603 0.000 0.622
Fe 2a 0.605 0.500 0.502
Fe 2a 0.601 0.000 0.863
Ir 2a 0.688 0.500 0.429
Ir 2a 0.516 0.500 0.553
Ir 2a 0.515 0.500 0.801
Ir 2a 0.601 0.000 0.359
Ir 2a 0.686 0.500 0.930
Ir 2a 0.514 0.500 0.049
Ir 2a 0.688 0.500 0.180
Ir 2a 0.515 0.500 0.301
Pt 2a 0.929 0.500 0.486
Pt 2a 0.774 0.000 0.496
Pt 2a 0.927 0.500 0.735
Pt 2a 0.770 0.000 0.745
Pt 2a 0.926 0.500 0.980
Pt 2a 0.773 0.000 0.992
Pt 2a 0.928 0.500 0.237
Pt 2a 0.776 0.000 0.242
Lu has 13 or 15 neighbours at 2.75–3.58 Å (uncounted ones from 3.48); Ti has 12 to 14 neighbours at 2.54–3.51 Å (uncounted ones from 3.19); Fe has 8 to 14 neighbours at 2.44–3.48 Å (uncounted ones from 2.88); Ir has 8 neighbours at 2.55–3.18 Å (uncounted ones from 2.94, among them Ir/Pt); Pt has 7 neighbours at 2.56–3.02 Å (uncounted ones from 2.94, among them Ir).
Volume 16.41 Å³/atom. Energy +2.7 meV/atom.

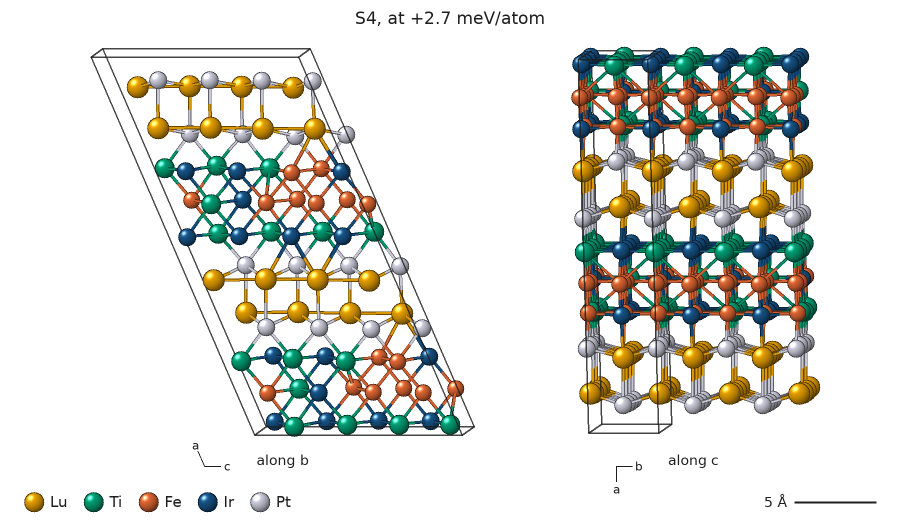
S4, at +2.7 meV/atom, seen along b (left) and along c (right), with its conventional cell outlined.

S5, with 40 atoms in the cell that was calculated:
Cm; a 25.396, b 4.313, c 12.966, α 90.0, β 112.4, γ 90.0
Lu 2a 0.804 0.500 0.392
Lu 2a 0.903 0.000 0.590
Lu 2a 0.803 0.500 0.643
Lu 2a 0.901 0.000 0.838
Lu 2a 0.802 0.500 0.888
Lu 2a 0.900 0.000 0.088
Lu 2a 0.802 0.500 0.138
Lu 2a 0.901 0.000 0.340
Ti 2a 0.692 0.000 0.311
Ti 2a 0.518 0.000 0.676
Ti 2a 0.686 0.000 0.556
Ti 2a 0.518 0.000 0.924
Ti 2a 0.513 0.000 0.174
Ti 2a 0.602 0.500 0.243
Ti 2a 0.687 0.000 0.051
Ti 2a 0.518 0.000 0.428
Fe 2a 0.604 0.500 0.741
Fe 2a 0.606 0.500 0.983
Fe 2a 0.602 0.000 0.366
Fe 2a 0.686 0.500 0.918
Fe 2a 0.685 0.000 0.801
Fe 2a 0.603 0.000 0.618
Fe 2a 0.603 0.500 0.490
Fe 2a 0.604 0.000 0.862
Ir 2a 0.689 0.500 0.430
Ir 2a 0.517 0.500 0.551
Ir 2a 0.603 0.000 0.120
Ir 2a 0.688 0.500 0.679
Ir 2a 0.517 0.500 0.800
Ir 2a 0.516 0.500 0.049
Ir 2a 0.689 0.500 0.180
Ir 2a 0.515 0.500 0.299
Pt 2a 0.930 0.500 0.486
Pt 2a 0.777 0.000 0.500
Pt 2a 0.930 0.500 0.735
Pt 2a 0.774 0.000 0.746
Pt 2a 0.928 0.500 0.982
Pt 2a 0.772 0.000 0.988
Pt 2a 0.927 0.500 0.236
Pt 2a 0.776 0.000 0.244
Lu has 13 or 15 neighbours at 2.75–3.58 Å (uncounted ones from 3.50); Ti has 12 to 14 neighbours at 2.54–3.49 Å (uncounted ones from 3.20); Fe has 8 to 14 neighbours at 2.43–3.50 Å (uncounted ones from 2.89); Ir has 8 neighbours at 2.55–3.18 Å (uncounted ones from 2.93, among them Ir/Pt); Pt has 7 neighbours at 2.57–3.01 Å (uncounted ones from 2.95, among them Ir).
Volume 16.41 Å³/atom. Energy +2.8 meV/atom.

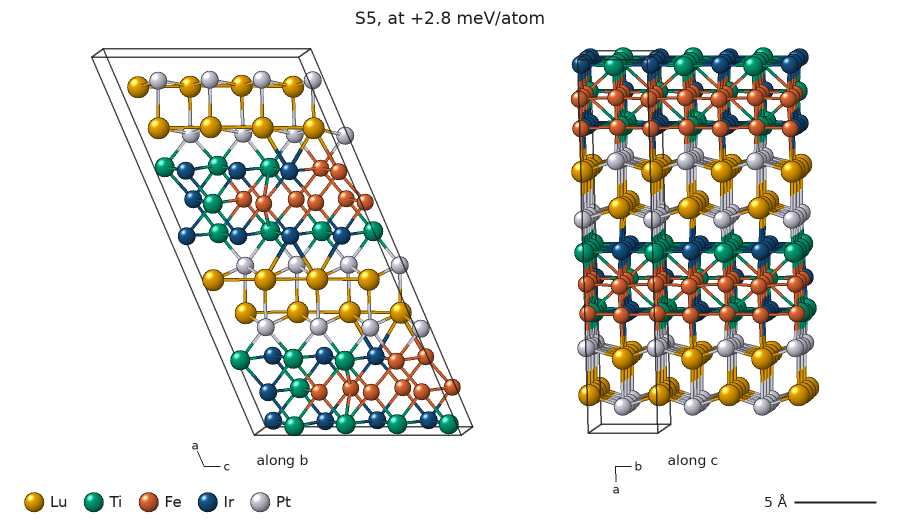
S5, at +2.8 meV/atom, seen along b (left) and along c (right), with its conventional cell outlined.

S6, with 40 atoms in the cell that was calculated:
Cm; a 25.395, b 4.311, c 12.978, α 90.0, β 112.5, γ 90.0
Lu 2a 0.804 0.500 0.393
Lu 2a 0.902 0.000 0.592
Lu 2a 0.802 0.500 0.643
Lu 2a 0.900 0.000 0.838
Lu 2a 0.801 0.500 0.889
Lu 2a 0.899 0.000 0.089
Lu 2a 0.802 0.500 0.140
Lu 2a 0.902 0.000 0.342
Ti 2a 0.692 0.000 0.307
Ti 2a 0.518 0.000 0.679
Ti 2a 0.687 0.000 0.559
Ti 2a 0.518 0.000 0.928
Ti 2a 0.512 0.000 0.171
Ti 2a 0.602 0.500 0.237
Ti 2a 0.685 0.000 0.053
Ti 2a 0.517 0.000 0.430
Fe 2a 0.604 0.500 0.744
Fe 2a 0.602 0.000 0.116
Fe 2a 0.604 0.500 0.989
Fe 2a 0.685 0.500 0.921
Fe 2a 0.684 0.000 0.804
Fe 2a 0.603 0.000 0.620
Fe 2a 0.602 0.500 0.496
Fe 2a 0.604 0.000 0.864
Ir 2a 0.688 0.500 0.430
Ir 2a 0.517 0.500 0.554
Ir 2a 0.688 0.500 0.682
Ir 2a 0.517 0.500 0.803
Ir 2a 0.602 0.000 0.361
Ir 2a 0.515 0.500 0.050
Ir 2a 0.689 0.500 0.181
Ir 2a 0.515 0.500 0.301
Pt 2a 0.929 0.500 0.488
Pt 2a 0.775 0.000 0.499
Pt 2a 0.929 0.500 0.738
Pt 2a 0.774 0.000 0.748
Pt 2a 0.927 0.500 0.982
Pt 2a 0.771 0.000 0.990
Pt 2a 0.928 0.500 0.237
Pt 2a 0.776 0.000 0.244
Lu has 13 or 15 neighbours at 2.74–3.58 Å (uncounted ones from 3.48); Ti has 12 to 14 neighbours at 2.54–3.52 Å (uncounted ones from 3.21); Fe has 8 to 14 neighbours at 2.43–3.48 Å (uncounted ones from 2.88); Ir has 8 or 10 neighbours at 2.55–3.18 Å (uncounted ones from 2.94, among them Ir); Pt has 7 neighbours at 2.57–3.02 Å (uncounted ones from 2.95, among them Ir).
Volume 16.41 Å³/atom. Energy +3.9 meV/atom.

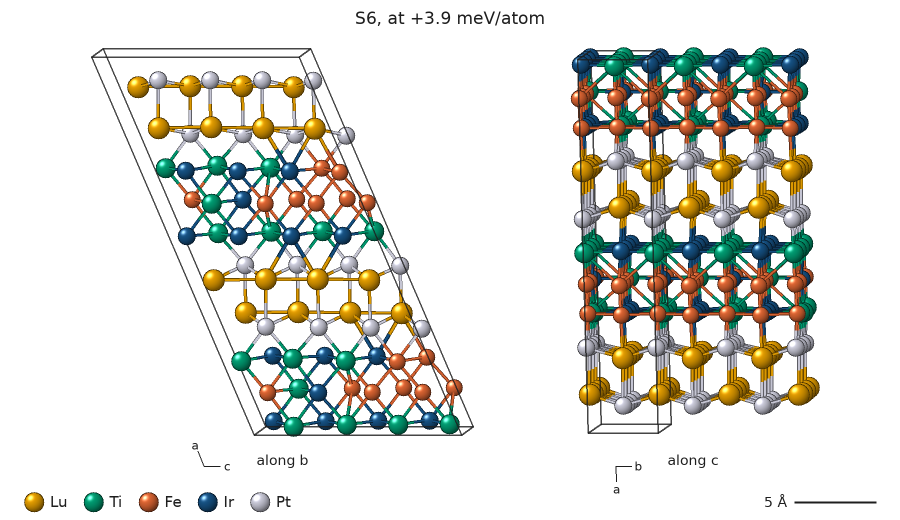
S6, at +3.9 meV/atom, seen along b (left) and along c (right), with its conventional cell outlined.

S7, with 40 atoms in the cell that was calculated:
Cm; a 25.402, b 4.322, c 12.944, α 90.0, β 112.5, γ 90.0
Lu 2a 0.808 0.500 0.392
Lu 2a 0.906 0.000 0.591
Lu 2a 0.806 0.500 0.642
Lu 2a 0.904 0.000 0.838
Lu 2a 0.805 0.500 0.890
Lu 2a 0.903 0.000 0.089
Lu 2a 0.807 0.500 0.140
Lu 2a 0.906 0.000 0.342
Ti 2a 0.607 0.500 0.239
Ti 2a 0.523 0.000 0.680
Ti 2a 0.691 0.000 0.559
Ti 2a 0.610 0.500 0.992
Ti 2a 0.520 0.000 0.926
Ti 2a 0.517 0.000 0.171
Ti 2a 0.697 0.000 0.305
Ti 2a 0.522 0.000 0.430
Fe 2a 0.610 0.500 0.749
Fe 2a 0.607 0.000 0.114
Fe 2a 0.690 0.000 0.051
Fe 2a 0.693 0.500 0.926
Fe 2a 0.689 0.000 0.805
Fe 2a 0.608 0.000 0.622
Fe 2a 0.607 0.500 0.497
Fe 2a 0.609 0.000 0.867
Ir 2a 0.693 0.500 0.432
Ir 2a 0.522 0.500 0.556
Ir 2a 0.692 0.500 0.683
Ir 2a 0.521 0.500 0.804
Ir 2a 0.607 0.000 0.361
Ir 2a 0.520 0.500 0.050
Ir 2a 0.694 0.500 0.184
Ir 2a 0.520 0.500 0.301
Pt 2a 0.934 0.500 0.488
Pt 2a 0.780 0.000 0.498
Pt 2a 0.933 0.500 0.736
Pt 2a 0.778 0.000 0.748
Pt 2a 0.931 0.500 0.983
Pt 2a 0.776 0.000 0.993
Pt 2a 0.933 0.500 0.237
Pt 2a 0.780 0.000 0.242
Lu has 13 or 15 neighbours at 2.74–3.58 Å (uncounted ones from 3.47); Ti has 12 to 14 neighbours at 2.54–3.49 Å (uncounted ones from 3.15); Fe has 8 to 13 neighbours at 2.46–3.49 Å (uncounted ones from 2.90); Ir has 8 or 10 neighbours at 2.55–3.19 Å (uncounted ones from 2.94, among them Ir); Pt has 7 neighbours at 2.55–3.00 Å (uncounted ones from 2.90, among them Ir).
Volume 16.41 Å³/atom. Energy +3.9 meV/atom.

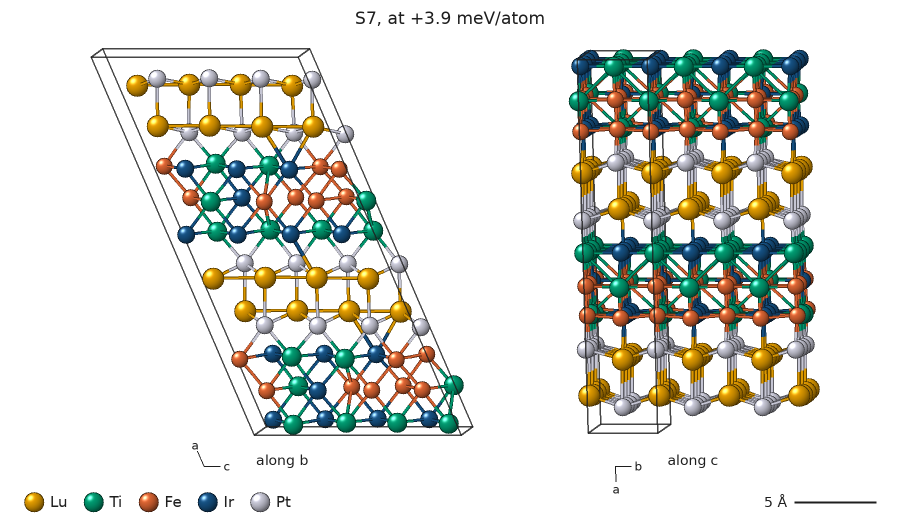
S7, at +3.9 meV/atom, seen along b (left) and along c (right), with its conventional cell outlined.

S8, with 20 atoms in the cell that was calculated:
Cm; a 23.825, b 3.223, c 8.671, α 90.0, β 100.7, γ 90.0
Lu 2a 0.201 0.000 0.349
Lu 2a 0.299 0.500 0.153
Lu 2a 0.199 0.000 0.849
Lu 2a 0.298 0.500 0.646
Ti 2a 0.083 0.000 0.045
Ti 2a 0.084 0.000 0.535
Ti 2a 0.412 0.500 0.963
Ti 2a 0.496 0.500 0.744
Fe 2a 0.415 0.500 0.455
Fe 2a 0.497 0.500 0.249
Fe 2a 0.498 0.000 0.004
Fe 2a 0.496 0.000 0.489
Ir 2a 0.412 0.000 0.206
Ir 2a 0.084 0.500 0.291
Ir 2a 0.411 0.000 0.706
Ir 2a 0.084 0.500 0.790
Pt 2a 0.172 0.500 0.085
Pt 2a 0.328 0.000 0.415
Pt 2a 0.172 0.500 0.585
Pt 2a 0.324 0.000 0.912
Lu has 14 or 15 neighbours at 2.77–3.58 Å (uncounted ones from 3.44, among them Fe); Ti has 14 neighbours at 2.57–3.51 Å; Fe has 8 to 12 neighbours at 2.50–3.50 Å (uncounted ones from 2.92); Ir has 8 or 10 neighbours at 2.57–3.16 Å (uncounted ones from 2.90, among them Ir); Pt has 7 neighbours at 2.60–2.99 Å (uncounted ones from 2.90, among them Ir).
Volume 16.36 Å³/atom. Energy +5.2 meV/atom.

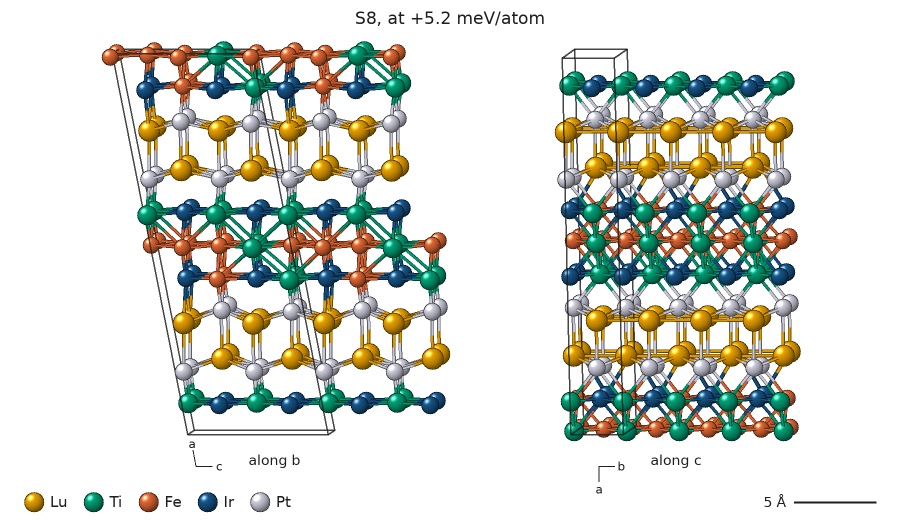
S8, at +5.2 meV/atom, seen along b (left) and along c (right), with its conventional cell outlined.

S9, with 20 atoms in the cell that was calculated:
Cm; a 23.799, b 3.222, c 8.672, α 90.0, β 100.3, γ 90.0
Lu 2a 0.198 0.000 0.351
Lu 2a 0.296 0.500 0.152
Lu 2a 0.197 0.000 0.851
Lu 2a 0.296 0.500 0.646
Ti 2a 0.080 0.000 0.038
Ti 2a 0.493 0.500 0.252
Ti 2a 0.081 0.000 0.549
Ti 2a 0.409 0.500 0.949
Fe 2a 0.412 0.500 0.460
Fe 2a 0.495 0.000 0.994
Fe 2a 0.495 0.500 0.749
Fe 2a 0.494 0.000 0.507
Ir 2a 0.408 0.000 0.205
Ir 2a 0.081 0.500 0.294
Ir 2a 0.409 0.000 0.705
Ir 2a 0.081 0.500 0.793
Pt 2a 0.169 0.500 0.088
Pt 2a 0.325 0.000 0.413
Pt 2a 0.169 0.500 0.586
Pt 2a 0.321 0.000 0.912
Lu has 14 or 15 neighbours at 2.76–3.58 Å (uncounted ones from 3.44, among them Fe); Ti has 14 neighbours at 2.56–3.52 Å; Fe has 8 to 12 neighbours at 2.50–3.49 Å (uncounted ones from 2.92); Ir has 8 or 10 neighbours at 2.57–3.16 Å (uncounted ones from 2.90, among them Ir); Pt has 7 neighbours at 2.60–2.99 Å (uncounted ones from 2.90, among them Ir).
Volume 16.36 Å³/atom. Energy +5.3 meV/atom.

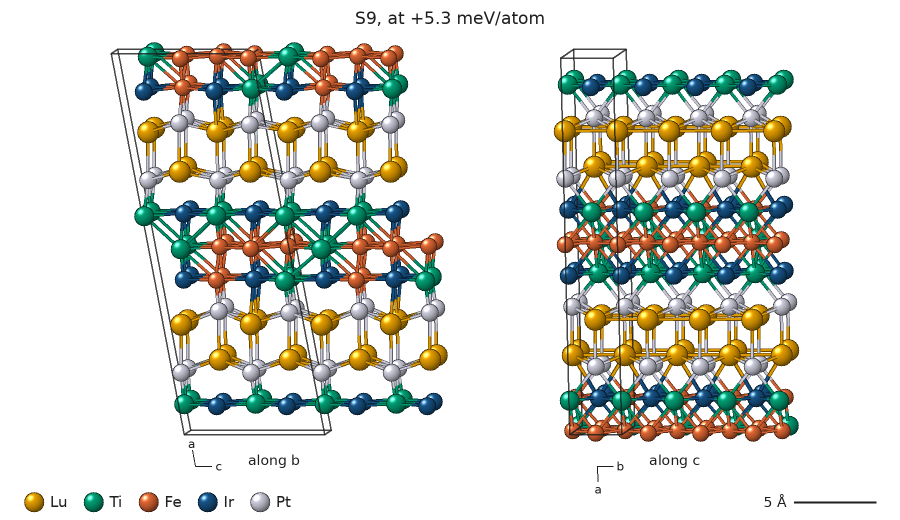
S9, at +5.3 meV/atom, seen along b (left) and along c (right), with its conventional cell outlined.

S10, with 40 atoms in the cell that was calculated:
Cm; a 25.389, b 4.268, c 13.159, α 90.0, β 112.9, γ 90.0
Lu 2a 0.805 0.500 0.672
Lu 2a 0.903 0.000 0.620
Lu 2a 0.806 0.500 0.921
Lu 2a 0.905 0.000 0.871
Lu 2a 0.803 0.500 0.169
Lu 2a 0.904 0.000 0.121
Lu 2a 0.803 0.500 0.421
Lu 2a 0.902 0.000 0.369
Ti 2a 0.689 0.000 0.586
Ti 2a 0.519 0.000 0.705
Ti 2a 0.689 0.000 0.832
Ti 2a 0.520 0.000 0.955
Ti 2a 0.688 0.000 0.079
Ti 2a 0.519 0.000 0.210
Ti 2a 0.688 0.000 0.338
Ti 2a 0.519 0.000 0.457
Fe 2a 0.604 0.500 0.768
Fe 2a 0.605 0.500 0.019
Fe 2a 0.604 0.000 0.399
Fe 2a 0.685 0.500 0.207
Fe 2a 0.605 0.500 0.275
Fe 2a 0.604 0.000 0.645
Fe 2a 0.603 0.500 0.522
Fe 2a 0.604 0.000 0.891
Ir 2a 0.689 0.500 0.710
Ir 2a 0.518 0.500 0.581
Ir 2a 0.605 0.000 0.147
Ir 2a 0.689 0.500 0.956
Ir 2a 0.519 0.500 0.830
Ir 2a 0.520 0.500 0.083
Ir 2a 0.689 0.500 0.463
Ir 2a 0.518 0.500 0.334
Pt 2a 0.930 0.500 0.514
Pt 2a 0.777 0.000 0.776
Pt 2a 0.931 0.500 0.766
Pt 2a 0.777 0.000 0.023
Pt 2a 0.933 0.500 0.017
Pt 2a 0.772 0.000 0.272
Pt 2a 0.930 0.500 0.266
Pt 2a 0.777 0.000 0.527
Lu has 15 neighbours at 2.76–3.57 Å; Ti has 13 or 14 neighbours at 2.55–3.48 Å (uncounted ones from 3.37); Fe has 8 or 12 neighbours at 2.51–3.23 Å (uncounted ones from 2.91); Ir has 8 to 12 neighbours at 2.56–3.18 Å (uncounted ones from 2.84); Pt has 7 neighbours at 2.60–3.04 Å (uncounted ones from 2.95, among them Fe/Ir).
Volume 16.42 Å³/atom. Energy +5.5 meV/atom.

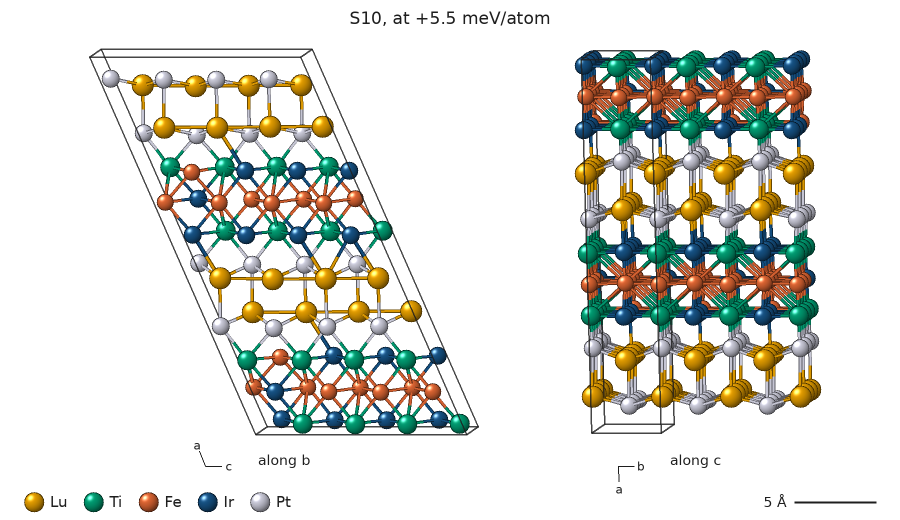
S10, at +5.5 meV/atom, seen along b (left) and along c (right), with its conventional cell outlined.

S11, with 30 atoms in the cell that was calculated:
Cm; a 23.672, b 4.336, c 9.632, α 90.0, β 97.8, γ 90.0
Lu 2a 0.497 0.000 0.062
Lu 2a 0.096 0.000 0.595
Lu 2a 0.496 0.000 0.730
Lu 2a 0.096 0.000 0.262
Lu 2a 0.498 0.000 0.396
Lu 2a 0.095 0.000 0.929
Ti 2a 0.380 0.500 0.024
Ti 2a 0.211 0.500 0.633
Ti 2a 0.379 0.500 0.690
Ti 2a 0.383 0.500 0.358
Ti 2a 0.211 0.500 0.969
Ti 2a 0.293 0.000 0.328
Fe 2a 0.295 0.000 0.997
Fe 2a 0.295 0.500 0.829
Fe 2a 0.212 0.500 0.301
Fe 2a 0.295 0.000 0.660
Fe 2a 0.295 0.500 0.492
Fe 2a 0.295 0.500 0.165
Ir 2a 0.210 0.000 0.800
Ir 2a 0.381 0.000 0.857
Ir 2a 0.208 0.000 0.467
Ir 2a 0.382 0.000 0.522
Ir 2a 0.208 0.000 0.132
Ir 2a 0.382 0.000 0.193
Pt 2a 0.468 0.500 0.887
Pt 2a 0.123 0.500 0.772
Pt 2a 0.470 0.500 0.555
Pt 2a 0.123 0.500 0.435
Pt 2a 0.470 0.500 0.219
Pt 2a 0.123 0.500 0.107
Lu has 13 or 15 neighbours at 2.76–3.57 Å (uncounted ones from 3.49, among them Fe); Ti has 12 to 14 neighbours at 2.54–3.50 Å (uncounted ones from 3.19); Fe has 8 to 14 neighbours at 2.51–3.49 Å (uncounted ones from 2.95); Ir has 8 or 10 neighbours at 2.57–3.16 Å (uncounted ones from 2.94, among them Ir); Pt has 7 neighbours at 2.60–2.98 Å (uncounted ones from 2.94, among them Ir).
Volume 16.33 Å³/atom. Energy +5.6 meV/atom.

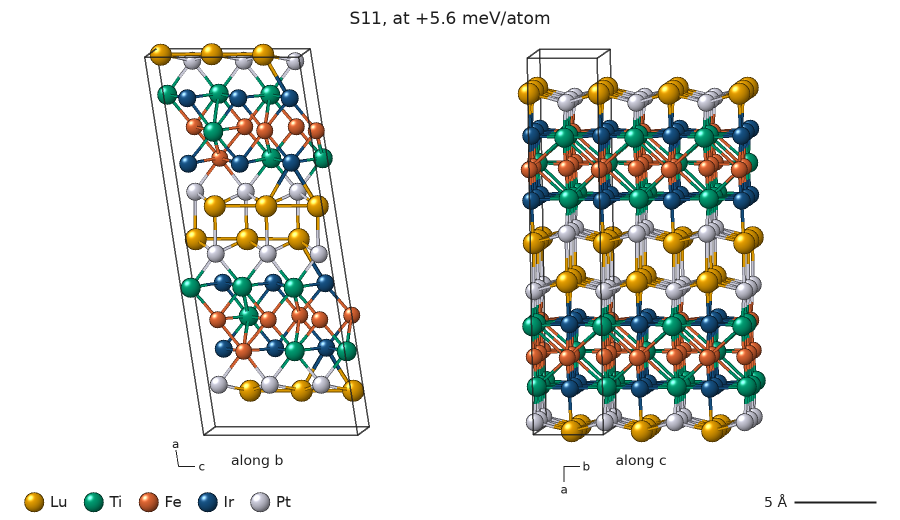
S11, at +5.6 meV/atom, seen along b (left) and along c (right), with its conventional cell outlined.

S12, with 40 atoms in the cell that was calculated:
P1; a 6.436, b 8.654, c 12.045, α 79.5, β 82.3, γ 90.0
Lu 0.851 0.341 0.600
Lu 0.151 0.148 0.403
Lu 0.851 0.856 0.600
Lu 0.149 0.649 0.401
Lu 0.351 0.352 0.599
Lu 0.649 0.149 0.403
Lu 0.351 0.845 0.599
Lu 0.652 0.648 0.402
Ti 0.793 0.042 0.831
Ti 0.208 0.452 0.171
Ti 0.793 0.539 0.833
Ti 0.208 0.962 0.172
Ti 0.709 0.458 0.167
Ti 0.294 0.537 0.827
Ti 0.709 0.958 0.168
Ti 0.252 0.753 0.997
Fe 0.751 0.249 0.999
Fe 0.005 0.005 0.999
Fe 0.751 0.750 0.999
Fe 0.004 0.496 0.000
Fe 0.292 0.042 0.836
Fe 0.251 0.250 0.000
Fe 0.498 0.005 0.999
Fe 0.498 0.495 0.000
Ir 0.045 0.292 0.828
Ir 0.956 0.207 0.172
Ir 0.045 0.791 0.826
Ir 0.961 0.707 0.172
Ir 0.542 0.292 0.828
Ir 0.460 0.207 0.172
Ir 0.543 0.791 0.826
Ir 0.455 0.707 0.171
Pt 0.913 0.412 0.347
Pt 0.098 0.084 0.657
Pt 0.913 0.913 0.347
Pt 0.080 0.585 0.652
Pt 0.415 0.413 0.346
Pt 0.576 0.084 0.657
Pt 0.416 0.912 0.347
Pt 0.595 0.585 0.652
Lu has 14 or 15 neighbours at 2.77–3.60 Å (uncounted ones from 3.53, among them Fe); Ti has 12 or 14 neighbours at 2.55–3.53 Å (uncounted ones from 3.22); Fe has 8 to 14 neighbours at 2.48–3.57 Å (uncounted ones from 2.91); Ir has 8 neighbours at 2.57–3.17 Å (uncounted ones from 2.91, among them Ir/Pt); Pt has 7 neighbours at 2.60–2.99 Å (uncounted ones from 2.94, among them Ir/Pt).
Volume 16.34 Å³/atom. Energy +5.6 meV/atom.

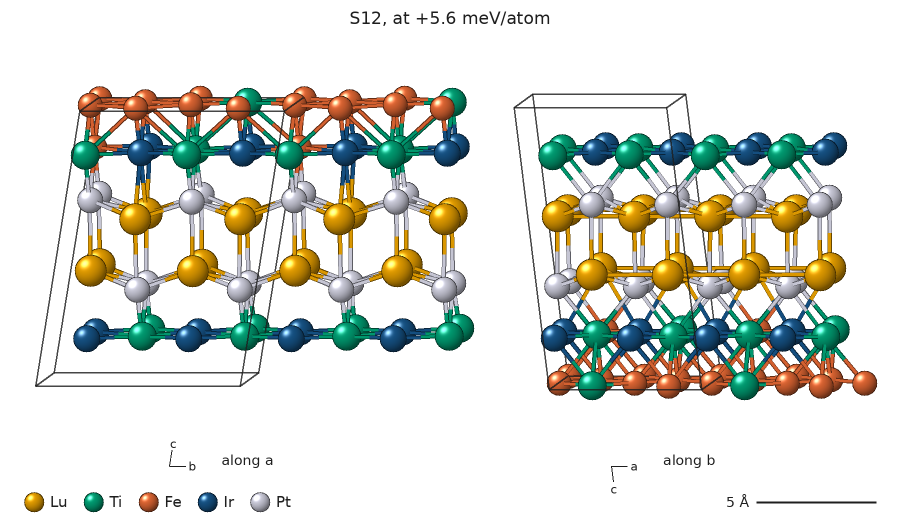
S12, at +5.6 meV/atom, seen along a (left) and along b (right), with its conventional cell outlined.

S13, with 40 atoms in the cell that was calculated:
P1; a 6.437, b 8.653, c 12.035, α 100.2, β 97.7, γ 90.0
Lu 0.152 0.242 0.601
Lu 0.852 0.436 0.403
Lu 0.152 0.728 0.601
Lu 0.854 0.936 0.403
Lu 0.652 0.231 0.599
Lu 0.354 0.436 0.404
Lu 0.652 0.738 0.600
Lu 0.351 0.936 0.403
Ti 0.210 0.544 0.832
Ti 0.795 0.635 0.173
Ti 0.210 0.042 0.833
Ti 0.795 0.124 0.172
Ti 0.294 0.628 0.169
Ti 0.709 0.037 0.827
Ti 0.294 0.128 0.168
Ti 0.751 0.338 0.998
Fe 0.252 0.835 0.000
Fe 0.999 0.082 0.000
Fe 0.252 0.336 0.000
Fe 0.999 0.591 0.000
Fe 0.711 0.547 0.837
Fe 0.752 0.836 0.000
Fe 0.505 0.082 0.000
Fe 0.505 0.591 0.000
Ir 0.958 0.290 0.827
Ir 0.047 0.879 0.172
Ir 0.958 0.792 0.829
Ir 0.042 0.379 0.172
Ir 0.460 0.290 0.827
Ir 0.543 0.879 0.172
Ir 0.461 0.792 0.829
Ir 0.548 0.379 0.173
Pt 0.091 0.671 0.348
Pt 0.905 0.499 0.658
Pt 0.090 0.173 0.347
Pt 0.923 0.998 0.653
Pt 0.587 0.673 0.348
Pt 0.428 0.499 0.658
Pt 0.588 0.172 0.347
Pt 0.408 0.998 0.653
Lu has 14 or 15 neighbours at 2.77–3.60 Å (uncounted ones from 3.53, among them Fe); Ti has 12 or 14 neighbours at 2.55–3.53 Å (uncounted ones from 3.22); Fe has 8 to 14 neighbours at 2.48–3.57 Å (uncounted ones from 2.91); Ir has 8 neighbours at 2.57–3.17 Å (uncounted ones from 2.91, among them Ir/Pt); Pt has 7 neighbours at 2.60–2.99 Å (uncounted ones from 2.94, among them Ir/Pt).
Volume 16.34 Å³/atom. Energy +5.7 meV/atom.

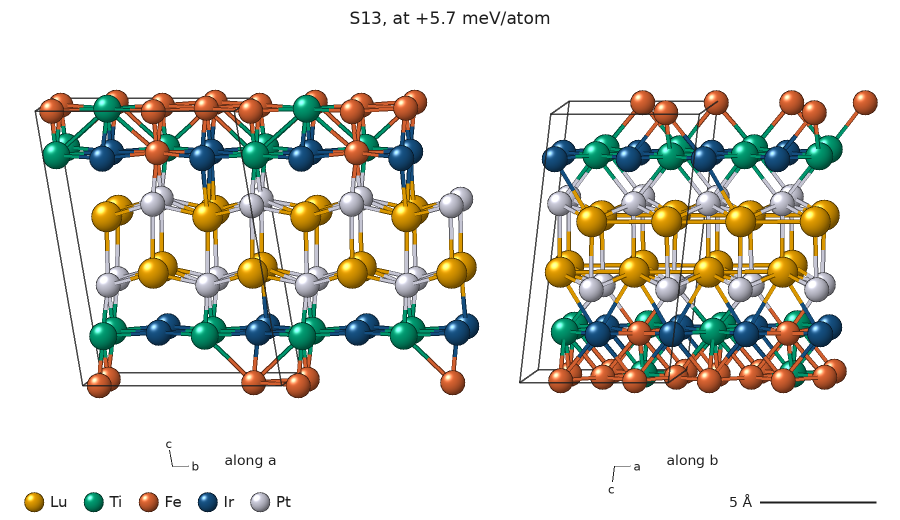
S13, at +5.7 meV/atom, seen along a (left) and along b (right), with its conventional cell outlined.

S14, with 40 atoms in the cell that was calculated:
Cm; a 26.784, b 3.224, c 17.335, α 90.0, β 119.0, γ 90.0
Lu 2a 0.203 0.000 0.023
Lu 2a 0.301 0.500 0.219
Lu 2a 0.702 0.500 0.771
Lu 2a 0.801 0.000 0.973
Lu 2a 0.703 0.500 0.522
Lu 2a 0.801 0.000 0.719
Lu 2a 0.202 0.000 0.272
Lu 2a 0.301 0.500 0.472
Ti 2a 0.085 0.000 0.063
Ti 2a 0.587 0.500 0.811
Ti 2a 0.915 0.000 0.936
Ti 2a 0.586 0.500 0.555
Ti 2a 0.499 0.500 0.869
Ti 2a 0.586 0.500 0.309
Ti 2a 0.415 0.500 0.426
Ti 2a 0.499 0.500 0.619
Fe 2a 0.417 0.500 0.183
Fe 2a 0.500 0.500 0.367
Fe 2a 0.500 0.000 0.000
Fe 2a 0.500 0.500 0.122
Fe 2a 0.498 0.000 0.244
Fe 2a 0.418 0.500 0.683
Fe 2a 0.501 0.000 0.491
Fe 2a 0.500 0.000 0.745
Ir 2a 0.414 0.000 0.304
Ir 2a 0.587 0.000 0.936
Ir 2a 0.414 0.000 0.057
Ir 2a 0.587 0.000 0.684
Ir 2a 0.413 0.000 0.806
Ir 2a 0.586 0.000 0.433
Ir 2a 0.413 0.000 0.554
Ir 2a 0.586 0.000 0.186
Pt 2a 0.174 0.500 0.126
Pt 2a 0.330 0.000 0.118
Pt 2a 0.675 0.000 0.876
Pt 2a 0.826 0.500 0.865
Pt 2a 0.674 0.000 0.625
Pt 2a 0.331 0.000 0.618
Pt 2a 0.675 0.000 0.376
Pt 2a 0.326 0.000 0.364
Lu has 14 or 15 neighbours at 2.76–3.58 Å (uncounted ones from 3.46, among them Fe); Ti has 14 neighbours at 2.56–3.54 Å; Fe has 8 to 12 neighbours at 2.49–3.47 Å (uncounted ones from 2.92); Ir has 8 or 9 neighbours at 2.57–3.17 Å (uncounted ones from 2.91, among them Ir); Pt has 7 neighbours at 2.59–2.99 Å (uncounted ones from 2.91, among them Ir).
Volume 16.36 Å³/atom. Energy +6.0 meV/atom.

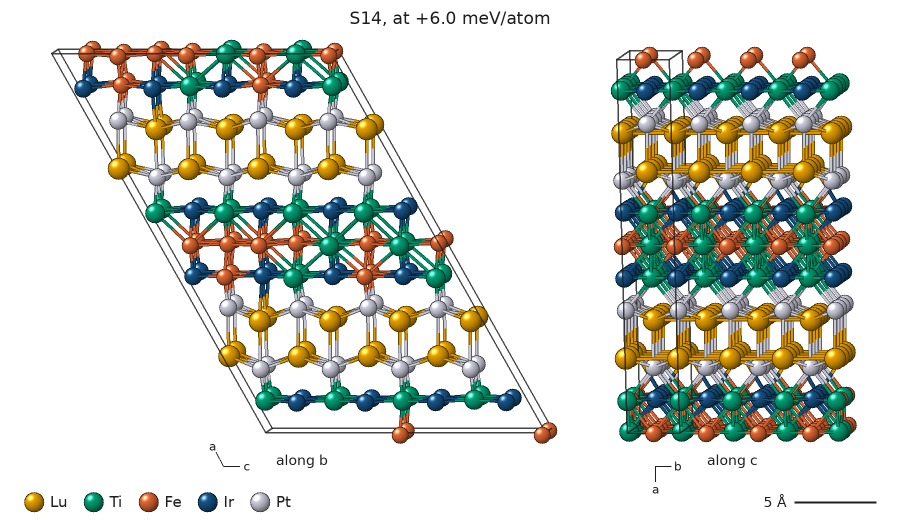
S14, at +6.0 meV/atom, seen along b (left) and along c (right), with its conventional cell outlined.

S15, with 40 atoms in the cell that was calculated:
P1; a 7.829, b 7.829, c 12.018, α 77.8, β 89.0, γ 66.1
Lu 0.324 0.027 0.599
Lu 0.925 0.226 0.400
Lu 0.573 0.277 0.600
Lu 0.174 0.475 0.401
Lu 0.824 0.527 0.599
Lu 0.424 0.725 0.403
Lu 0.074 0.776 0.600
Lu 0.675 0.976 0.404
Ti 0.101 0.188 0.830
Ti 0.145 0.058 0.171
Ti 0.355 0.442 0.830
Ti 0.399 0.312 0.171
Ti 0.603 0.690 0.832
Ti 0.645 0.564 0.170
Ti 0.852 0.940 0.831
Ti 0.894 0.813 0.170
Fe 0.380 0.872 0.004
Fe 0.999 0.000 0.001
Fe 0.627 0.119 0.004
Fe 0.521 0.938 0.166
Fe 0.868 0.378 0.000
Fe 0.500 0.502 0.001
Fe 0.122 0.632 0.000
Fe 0.750 0.750 0.001
Ir 0.229 0.816 0.831
Ir 0.020 0.438 0.170
Ir 0.479 0.064 0.831
Ir 0.270 0.686 0.171
Ir 0.248 0.252 0.001
Ir 0.727 0.314 0.830
Ir 0.977 0.566 0.831
Ir 0.771 0.187 0.171
Pt 0.295 0.120 0.343
Pt 0.955 0.131 0.654
Pt 0.543 0.372 0.347
Pt 0.206 0.380 0.656
Pt 0.789 0.625 0.344
Pt 0.457 0.632 0.655
Pt 0.042 0.870 0.347
Pt 0.706 0.881 0.656
Lu has 15 neighbours at 2.76–3.57 Å; Ti has 13 or 14 neighbours at 2.56–3.47 Å (uncounted ones from 3.33); Fe has 8 to 12 neighbours at 2.49–3.24 Å (uncounted ones from 2.87, among them Pt); Ir has 8 to 12 neighbours at 2.57–3.18 Å (uncounted ones from 2.89); Pt has 7 neighbours at 2.61–3.01 Å (uncounted ones from 2.96, among them Fe/Ir).
Volume 16.41 Å³/atom. Energy +6.4 meV/atom.

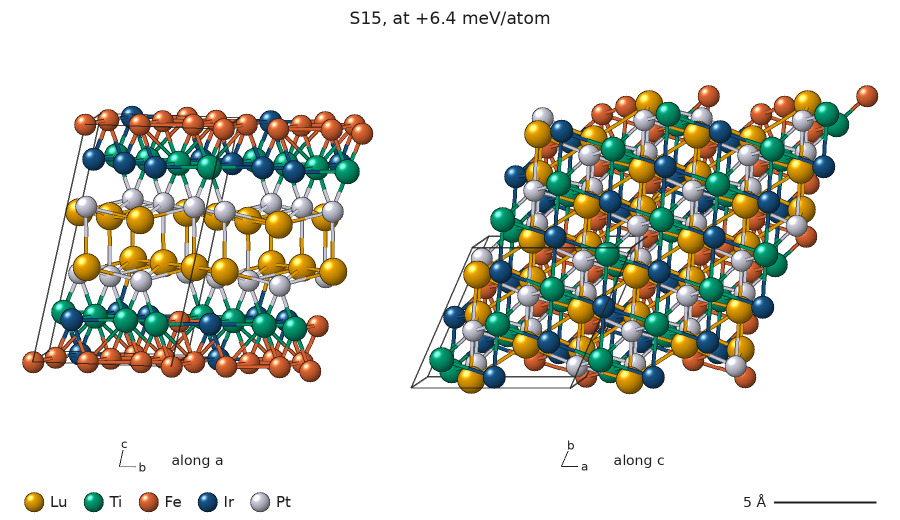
S15, at +6.4 meV/atom, seen along a (left) and along c (right), with its conventional cell outlined.

S16, with 10 atoms in the cell that was calculated:
Imm2; a 3.229, b 4.341, c 23.320, α 90.0, β 90.0, γ 90.0
Lu 2a 0.000 0.000 0.192
Lu 2a 0.500 0.500 0.290
Ti 2b 0.000 0.500 0.075
Ti 2a 0.500 0.500 0.485
Fe 2b 0.500 0.000 0.404
Fe 2a 0.000 0.000 0.487
Ir 2b 0.000 0.500 0.400
Ir 2b 0.500 0.000 0.074
Pt 2a 0.500 0.500 0.163
Pt 2a 0.000 0.000 0.318
Lu has 13 or 15 neighbours at 2.78–3.54 Å (uncounted ones from 3.44, among them Fe); Ti has 14 neighbours at 2.55–3.48 Å; Fe has 8 or 12 neighbours at 2.51–3.44 Å (uncounted ones from 2.96); Ir has 8 neighbours at 2.55–3.18 Å (uncounted ones from 2.90, among them Ir/Pt); Pt has 7 neighbours at 2.59–2.96 Å (uncounted ones from 2.90, among them Ir).
Volume 16.35 Å³/atom. Energy +6.7 meV/atom.

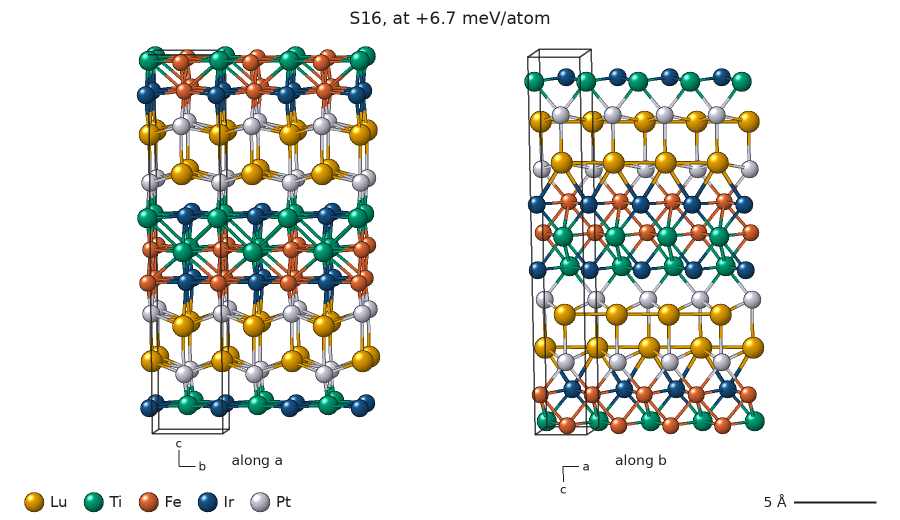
S16, at +6.7 meV/atom, seen along a (left) and along b (right), with its conventional cell outlined.

S17, with 40 atoms in the cell that was calculated:
P1; a 6.501, b 8.613, c 12.035, α 79.5, β 82.2, γ 90.0
Lu 0.219 0.683 0.399
Lu 0.919 0.385 0.596
Lu 0.215 0.179 0.400
Lu 0.917 0.876 0.598
Lu 0.714 0.679 0.400
Lu 0.416 0.372 0.597
Lu 0.718 0.182 0.401
Lu 0.417 0.889 0.598
Ti 0.275 0.990 0.167
Ti 0.271 0.490 0.167
Ti 0.866 0.569 0.821
Ti 0.774 0.996 0.170
Ti 0.359 0.074 0.828
Ti 0.778 0.482 0.172
Ti 0.356 0.571 0.829
Ti 0.820 0.787 0.994
Fe 0.855 0.079 0.835
Fe 0.320 0.278 0.994
Fe 0.314 0.787 0.997
Fe 0.568 0.036 0.996
Fe 0.616 0.317 0.832
Fe 0.817 0.279 0.995
Fe 0.064 0.527 0.998
Fe 0.066 0.038 0.997
Ir 0.019 0.739 0.169
Ir 0.109 0.324 0.825
Ir 0.575 0.530 0.997
Ir 0.028 0.240 0.169
Ir 0.109 0.822 0.824
Ir 0.528 0.741 0.170
Ir 0.521 0.239 0.168
Ir 0.611 0.825 0.824
Pt 0.139 0.115 0.656
Pt 0.979 0.944 0.345
Pt 0.165 0.618 0.648
Pt 0.984 0.446 0.346
Pt 0.665 0.118 0.657
Pt 0.482 0.946 0.345
Pt 0.644 0.613 0.654
Pt 0.477 0.444 0.344
Lu has 14 or 15 neighbours at 2.76–3.61 Å (uncounted ones from 3.51); Ti has 12 or 14 neighbours at 2.55–3.51 Å (uncounted ones from 3.21); Fe has 8 to 14 neighbours at 2.48–3.59 Å (uncounted ones from 2.82); Ir has 8 or 9 neighbours at 2.56–3.20 Å (uncounted ones from 2.90, among them Pt); Pt has 7 neighbours at 2.58–3.00 Å (uncounted ones from 2.91, among them Ir/Pt).
Volume 16.41 Å³/atom. Energy +6.8 meV/atom.

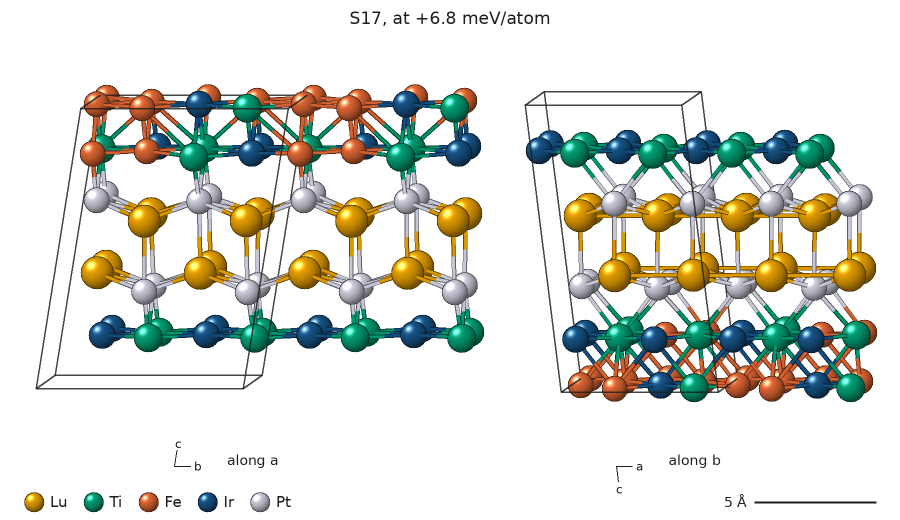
S17, at +6.8 meV/atom, seen along a (left) and along b (right), with its conventional cell outlined.
